# Powder patterns and thermal motion: RbXeF3, polymorph S2

DFT here is VASP in r²SCAN+rVV10.

The nominal charges in RbXeF3 are Rb +1, Xe +2 and F -1.

The phonons here are calculated in the learned interatomic potential that was used for the structure search.

A powder pattern is how a laboratory would recognise the phase. The lines' places follow from the cell by Bragg's law, λ = 2d sin θ, and their strengths from the structure factor F = Σ f·exp(−2π² g·U·g)·exp(2πi g·r), summed over the atoms. Here g is the reciprocal vector of length 1/d, r an atom's place, U its tensor of mean square displacements, and f its scattering strength. For X-rays f starts at the atomic number and falls with sin θ/λ, and for neutrons it's a fixed length, which doesn't grow with the atomic number. Both come from standard tables for neutral, natural atoms. The wavelength is set to λ = 1.5406 Å (copper Kα₁) throughout.

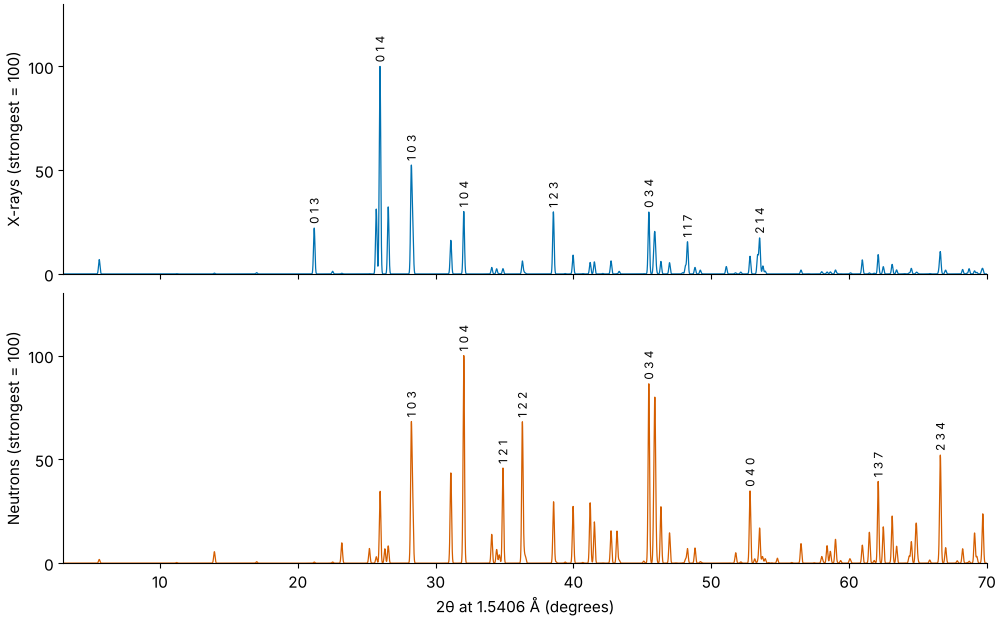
The calculated powder pattern of S2, for X-rays (top) and neutrons (bottom). Lines are given a full width of 0.12°, and some strong peaks are labelled, in the conventional cell of S2, by the reflection that adds the most at their top.

## Polymorph S2

DFT's static cell, in Pmmn, has a = 3.904, b = 6.879 and c = 15.338 Å, with α = 90.0°, β = 90.0° and γ = 90.0°. The thermal strain comes from the learned potential's phonons in twelve strained cells. To first order it is the elastic compliance times Σ E·γ/V, where E is a mode's energy with its zero-point part, γ its Grüneisen tensor and V the volume. At 300 K that gives 1.15%, 0.70% and 2.84% along a, b and c. The cell then has a = 3.949, b = 6.928 and c = 15.773 Å, with α = 90.0°, β = 90.0° and γ = 90.0°, which is 4.8% larger in volume. The fractional coordinates are left as DFT's.

### Thermal motion

An atom of mass m has U = Σ E·e·e*/(m·ω²), averaged over the mesh's wave vectors and summed over the branches, where E is a mode's energy with its zero-point part and e the atom's part of its eigenvector. These come from the learned potential's harmonic phonons, on a mesh of 18×10×4. A finite mesh misses a little of the longest waves' motion. At 300 K the distinct sites have the following, in Å², with B = 8π²U for the mean.

| Element and Wyckoff letter | x | y | z | Least U | Middle | Greatest | Mean U | B |
| --- | --- | --- | --- | --- | --- | --- | --- | --- |
| F e | 0.0000 | 0.7069 | 0.4293 | 0.0184 | 0.0398 | 0.0433 | 0.0338 | 2.67 |
| F e | 0.5000 | 0.7941 | 0.2875 | 0.0214 | 0.0315 | 0.0561 | 0.0364 | 2.87 |
| F e | 0.0000 | 0.7489 | 0.8953 | 0.0180 | 0.0209 | 0.0361 | 0.0250 | 1.97 |
| Rb a | 0.5000 | 0.5000 | 0.8313 | 0.0162 | 0.0177 | 0.0250 | 0.0196 | 1.55 |
| Rb b | 0.5000 | 0.0000 | 0.9577 | 0.0163 | 0.0173 | 0.0216 | 0.0184 | 1.45 |
| Xe a | 0.0000 | 0.0000 | 0.4304 | 0.0167 | 0.0184 | 0.0233 | 0.0195 | 1.54 |
| Xe a | 0.5000 | 0.5000 | 0.2793 | 0.0184 | 0.0199 | 0.0255 | 0.0213 | 1.68 |

| T (K) | Mean U of F | Mean U of Rb | Mean U of Xe |
| --- | --- | --- | --- |
| 0 | 0.0062 | 0.0026 | 0.0021 |
| 100 | 0.0122 | 0.0067 | 0.0070 |
| 200 | 0.0217 | 0.0128 | 0.0137 |
| 300 | 0.0317 | 0.0190 | 0.0204 |
| 400 | 0.0419 | 0.0253 | 0.0271 |
| 600 | 0.0624 | 0.0378 | 0.0406 |
| 900 | 0.0934 | 0.0567 | 0.0608 |

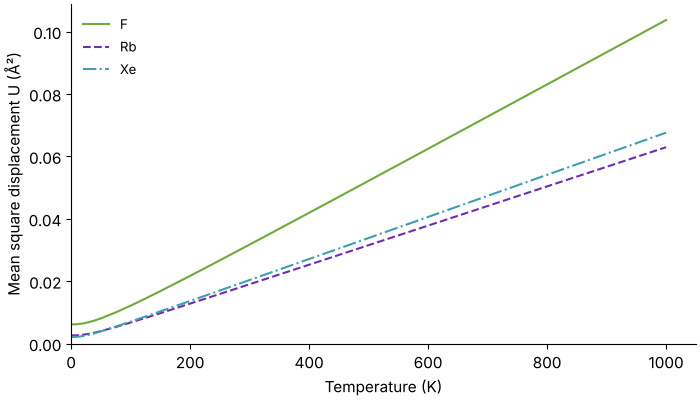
The harmonic mean square displacement along one direction in S2, averaged over directions and over each element's atoms. What remains at 0 K is zero-point motion.

### The strongest X-ray line, worked through

For 0 1 4, d = 3.4270 Å, so 2θ = 25.98° and sin θ/λ = 0.1459 per Å. Each element's sum is over its atoms in the calculated cell of 20, and holds their phases and thermal factors.

| Element | f (electrons) | Sum, real part | Imaginary part |
| --- | --- | --- | --- |
| F | 7.63 | 0.000 | 1.872 |
| Rb | 31.85 | 0.000 | −3.402 |
| Xe | 46.89 | 0.000 | −3.187 |

Adding f times each sum gives |F| = 243.5 electrons. The line's strength is |F|² times the number of equivalent reflections, 4, times the Lorentz and polarisation factor (1 + cos²2θ)/(sin²θ·cos θ) = 36.7. Neutrons have the same form without the factor 1 + cos²2θ.

### Lines

From 2θ = 3.1° to 70°, 91 distinct reflections reach 1% of the strongest for X-rays or for neutrons. Reflections that overlap are listed apart.

| h k l | d (Å) | 2θ (°) | Equivalents | X-ray F (electrons) | X-ray strength (strongest = 100) | Neutron F (fm) | Neutron strength (strongest = 100) |
| --- | --- | --- | --- | --- | --- | --- | --- |
| 0 0 1 | 15.7734 | 5.60 | 2 | 22.6 | 9.8 | 2.1 | 1.8 |
| 0 1 1 | 6.3428 | 13.95 | 4 | 9.7 | 0.6 | 6.5 | 5.5 |
| 0 1 3 | 4.1881 | 21.20 | 4 | 110.1 | 31.3 | 3.0 | 0.5 |
| 0 0 4 | 3.9433 | 22.53 | 2 | 39.9 | 1.8 | 4.7 | 0.6 |
| 1 0 1 | 3.8310 | 23.20 | 4 | 14.5 | 0.5 | 14.3 | 9.8 |
| 1 0 2 | 3.5313 | 25.20 | 4 | 9.2 | 0.2 | 13.2 | 7.1 |
| 0 2 0 | 3.4638 | 25.70 | 2 | 226.4 | 44.2 | 12.6 | 3.1 |
| 1 1 0 | 3.4309 | 25.95 | 4 | 166.4 | 46.8 | 7.6 | 2.2 |
| 0 1 4 | 3.4270 | 25.98 | 4 | 243.5 | 100.0 | 29.2 | 32.8 |
| 0 2 1 | 3.3832 | 26.32 | 4 | 3.7 | 0.0 | 13.6 | 6.9 |
| 1 1 1 | 3.3525 | 26.57 | 8 | 119.2 | 45.7 | 10.6 | 8.3 |
| 1 0 3 | 3.1577 | 28.24 | 4 | 222.5 | 70.0 | 42.5 | 59.3 |
| 0 0 5 | 3.1547 | 28.27 | 2 | 8.1 | 0.0 | 19.2 | 6.0 |
| 1 1 2 | 3.1461 | 28.34 | 8 | 107.4 | 32.3 | 20.3 | 26.8 |
| 1 1 3 | 2.8733 | 31.10 | 8 | 79.4 | 14.5 | 22.9 | 28.7 |
| 0 1 5 | 2.8710 | 31.13 | 4 | 88.9 | 9.1 | 24.3 | 16.0 |
| 1 0 4 | 2.7905 | 32.05 | 4 | 198.7 | 42.5 | 62.2 | 100.0 |
| 0 0 6 | 2.6289 | 34.08 | 2 | 96.8 | 4.4 | 34.7 | 13.9 |
| 0 2 4 | 2.6024 | 34.43 | 4 | 61.7 | 3.5 | 17.1 | 6.6 |
| 1 1 4 | 2.5884 | 34.63 | 8 | 9.3 | 0.2 | 9.5 | 4.0 |
| 1 2 1 | 2.5693 | 34.89 | 8 | 44.8 | 3.6 | 32.3 | 45.9 |
| 1 2 2 | 2.4728 | 36.30 | 8 | 73.1 | 8.8 | 40.7 | 67.8 |
| 1 0 5 | 2.4648 | 36.42 | 4 | 38.1 | 1.2 | 15.0 | 4.6 |
| 0 1 6 | 2.4579 | 36.53 | 4 | 22.8 | 0.4 | 11.7 | 2.8 |
| 1 2 3 | 2.3336 | 38.55 | 8 | 167.3 | 40.3 | 15.1 | 8.4 |
| 0 2 5 | 2.3323 | 38.57 | 4 | 55.3 | 2.2 | 34.3 | 21.7 |
| 0 0 7 | 2.2533 | 39.98 | 2 | 196.7 | 12.8 | 56.3 | 27.3 |
| 1 0 6 | 2.1884 | 41.22 | 4 | 112.4 | 7.8 | 42.2 | 29.1 |
| 1 2 4 | 2.1730 | 41.52 | 8 | 82.2 | 8.2 | 24.8 | 19.9 |
| 0 3 3 | 2.1143 | 42.73 | 4 | 124.7 | 8.9 | 31.9 | 15.6 |
| 0 2 6 | 2.0941 | 43.17 | 4 | 15.0 | 0.1 | 32.1 | 15.4 |
| 1 1 6 | 2.0867 | 43.33 | 8 | 39.8 | 1.8 | 7.0 | 1.5 |
| 1 3 0 | 1.9934 | 45.46 | 4 | 175.9 | 15.4 | 47.2 | 30.6 |
| 0 3 4 | 1.9927 | 45.48 | 4 | 235.0 | 27.4 | 64.5 | 57.1 |
| 1 3 1 | 1.9777 | 45.85 | 8 | 119.5 | 13.9 | 32.0 | 27.8 |
| 2 0 0 | 1.9746 | 45.92 | 2 | 301.2 | 22.1 | 99.5 | 66.8 |
| 0 0 8 | 1.9717 | 45.99 | 2 | 126.0 | 3.8 | 34.3 | 7.9 |
| 1 0 7 | 1.9572 | 46.35 | 4 | 133.8 | 8.5 | 45.1 | 27.0 |
| 1 3 2 | 1.9326 | 46.98 | 8 | 91.2 | 7.7 | 23.7 | 14.6 |
| 0 2 7 | 1.8888 | 48.14 | 4 | 111.1 | 5.4 | 11.8 | 1.7 |
| 1 1 7 | 1.8834 | 48.28 | 8 | 158.7 | 21.9 | 16.3 | 6.6 |
| 1 3 3 | 1.8640 | 48.82 | 8 | 56.7 | 2.7 | 13.4 | 4.4 |
| 0 3 5 | 1.8633 | 48.84 | 4 | 65.0 | 1.8 | 15.8 | 3.1 |
| 1 2 6 | 1.8501 | 49.21 | 8 | 55.8 | 2.6 | 5.2 | 0.6 |
| 2 1 3 | 1.7861 | 51.10 | 8 | 81.3 | 5.0 | 1.5 | 0.1 |
| 1 0 8 | 1.7640 | 51.78 | 4 | 37.9 | 0.5 | 20.8 | 4.8 |
| 0 0 9 | 1.7526 | 52.15 | 2 | 82.9 | 1.3 | 10.7 | 0.6 |
| 0 4 0 | 1.7319 | 52.82 | 2 | 260.8 | 12.0 | 80.8 | 34.8 |
| 0 4 1 | 1.7215 | 53.16 | 4 | 2.2 | 0.0 | 14.0 | 2.1 |
| 2 2 0 | 1.7155 | 53.36 | 4 | 179.6 | 11.1 | 6.0 | 0.4 |
| 0 2 8 | 1.7135 | 53.43 | 4 | 95.1 | 3.1 | 11.4 | 1.4 |
| 2 1 4 | 1.7109 | 53.52 | 8 | 181.3 | 22.6 | 28.2 | 16.6 |
| 1 1 8 | 1.7095 | 53.56 | 8 | 51.2 | 1.8 | 1.8 | 0.1 |
| 2 2 1 | 1.7054 | 53.70 | 8 | 5.3 | 0.0 | 10.2 | 2.2 |
| 1 2 7 | 1.7040 | 53.75 | 8 | 89.3 | 5.4 | 8.2 | 1.4 |
| 0 1 9 | 1.6991 | 53.92 | 4 | 74.7 | 1.9 | 14.5 | 2.2 |
| 2 0 5 | 1.6738 | 54.80 | 4 | 0.1 | 0.0 | 15.4 | 2.4 |
| 2 1 5 | 1.6270 | 56.52 | 8 | 66.0 | 2.6 | 22.2 | 9.4 |
| 1 3 6 | 1.5884 | 58.02 | 8 | 51.6 | 1.5 | 13.1 | 3.1 |
| 2 0 6 | 1.5789 | 58.40 | 4 | 66.0 | 1.2 | 28.9 | 7.6 |
| 2 2 4 | 1.5731 | 58.64 | 8 | 45.9 | 1.2 | 16.6 | 5.0 |
| 1 2 8 | 1.5719 | 58.69 | 8 | 24.1 | 0.3 | 7.6 | 1.0 |
| 0 2 9 | 1.5638 | 59.02 | 4 | 98.3 | 2.7 | 35.8 | 11.5 |
| 1 4 2 | 1.5549 | 59.39 | 8 | 13.3 | 0.1 | 8.4 | 1.3 |
| 2 1 6 | 1.5394 | 60.05 | 8 | 16.2 | 0.1 | 10.1 | 1.8 |
| 1 4 3 | 1.5185 | 60.97 | 8 | 136.9 | 9.6 | 20.7 | 7.3 |
| 0 4 5 | 1.5181 | 60.98 | 4 | 3.5 | 0.0 | 12.8 | 1.4 |
| 2 2 5 | 1.5071 | 61.48 | 8 | 37.6 | 0.7 | 29.7 | 14.9 |
| 0 3 8 | 1.4994 | 61.82 | 4 | 44.7 | 0.5 | 12.4 | 1.3 |
| 1 3 7 | 1.4930 | 62.12 | 8 | 163.4 | 13.1 | 48.6 | 39.2 |
| 2 0 7 | 1.4851 | 62.49 | 4 | 143.2 | 5.0 | 46.1 | 17.5 |
| 1 4 4 | 1.4715 | 63.13 | 8 | 117.4 | 6.5 | 37.4 | 22.7 |
| 1 0 10 | 1.4648 | 63.45 | 4 | 108.5 | 2.8 | 31.8 | 8.1 |
| 0 4 6 | 1.4463 | 64.37 | 4 | 55.4 | 0.7 | 20.5 | 3.3 |
| 2 3 3 | 1.4431 | 64.52 | 8 | 91.8 | 3.8 | 25.7 | 10.3 |
| 2 2 6 | 1.4366 | 64.85 | 8 | 17.6 | 0.1 | 27.2 | 11.5 |
| 0 2 10 | 1.4355 | 64.91 | 4 | 70.0 | 1.1 | 37.8 | 11.1 |
| 0 0 11 | 1.4339 | 64.99 | 2 | 41.2 | 0.2 | 17.3 | 1.2 |
| 1 4 5 | 1.4171 | 65.86 | 8 | 23.8 | 0.2 | 9.9 | 1.5 |
| 0 1 11 | 1.4042 | 66.54 | 4 | 108.9 | 2.5 | 14.5 | 1.6 |
| 2 3 4 | 1.4026 | 66.62 | 8 | 179.1 | 13.5 | 55.5 | 46.2 |
| 1 3 8 | 1.4018 | 66.67 | 8 | 60.7 | 1.5 | 22.5 | 7.6 |
| 0 3 9 | 1.3960 | 66.98 | 4 | 66.3 | 0.9 | 15.6 | 1.8 |
| 2 0 8 | 1.3952 | 67.02 | 4 | 95.8 | 1.9 | 28.7 | 6.1 |
| 0 5 1 | 1.3802 | 67.85 | 4 | 0.0 | 0.0 | 12.5 | 1.1 |
| 0 4 7 | 1.3732 | 68.25 | 4 | 123.1 | 3.0 | 30.9 | 6.9 |
| 2 2 7 | 1.3649 | 68.71 | 8 | 95.1 | 3.6 | 6.4 | 0.6 |
| 1 4 6 | 1.3581 | 69.11 | 8 | 73.3 | 2.1 | 31.9 | 14.5 |
| 2 3 5 | 1.3552 | 69.28 | 8 | 52.4 | 1.1 | 14.9 | 3.2 |
| 1 2 10 | 1.3491 | 69.63 | 8 | 72.7 | 2.0 | 7.6 | 0.8 |
| 1 0 11 | 1.3478 | 69.71 | 4 | 124.7 | 3.0 | 57.7 | 23.5 |

## Limits

As a test, six supercells were drawn from the harmonic phonons' own distribution of displacements, with zero-point motion. This is the rms force that the harmonic constants miss in them, as a share of the whole, at the first of 100, 300 and 600 K where it passes 40%. The test's supercell is smaller than the phonons', and has harmonic constants of its own. A large share need not shift an element's mean frequency much.

| T (K) | All atoms of S2 | F | Rb | Xe |
| --- | --- | --- | --- | --- |
| 600 | 54% | 59% | 67% | 34% |

Texture, absorption, anomalous scattering and diffuse scattering are left out. In S2 54% of the rms force at 600 K isn't harmonic, so its values at that temperature and above are rough. No separate long-range electric term is added to the phonons, so the splitting of longitudinal from transverse optical modes is missing at Γ and rough near it.
